# Charges and bonding: LiSn2Pd2Cl9, polymorph S1

The nominal charges in LiSn2Pd2Cl9 are Li +1, Sn +2, Pd +2 and Cl -1.

It is one ordered structure, in space group P1.

Bader's analysis divides space at the surfaces across which the electron density has no gradient, so that each nucleus has a basin. The basins were found in the density of all electrons, rebuilt from the projector-augmented waves, with the weights of Yu and Trinkle in critic2. The smooth valence density was then added up in them, since a grid can't resolve the cusps at the nuclei.

The cell has 14 atoms, and these vectors in Å, which fix the axes x, y and z and all fractional coordinates: a₁ = (6.2989, 0.0224, -0.0455); a₂ = (1.8925, 6.3318, -0.0072); a₃ = (3.0837, 0.9617, 9.2220). The density is that of r²SCAN+rVV10 in VASP at 600 eV, on a 4×4×3 mesh of k-points, and is tabulated on a grid of 108×120×180 points.

```
       N       E                     dE             d eps       ncg     rms          rms(c)
DAV:   1    -0.161885788991E+03   -0.16189E+03   -0.31414E+00  7248   0.153E+01    0.302E+00
DAV:   2    -0.161870999724E+03    0.14789E-01   -0.31043E-01  7704   0.803E+00    0.182E+00
DAV:   3    -0.161873599404E+03   -0.25997E-02   -0.74575E-02  7888   0.333E+00    0.927E-01
DAV:   4    -0.161876415584E+03   -0.28162E-02   -0.25146E-02  7880   0.153E+00    0.367E-01
DAV:   5    -0.161876138394E+03    0.27719E-03   -0.27358E-03  7816   0.581E-01    0.210E-01
DAV:   6    -0.161875978807E+03    0.15959E-03   -0.98355E-04  7680   0.262E-01    0.102E-01
DAV:   7    -0.161875953923E+03    0.24884E-04   -0.25455E-04  7400   0.148E-01    0.383E-02
DAV:   8    -0.161875915352E+03    0.38572E-04   -0.38840E-05  5856   0.637E-02    0.202E-02
DAV:   9    -0.161875912103E+03    0.32483E-05   -0.40012E-06  3088   0.364E-02
   1 F= -.16187591E+03 E0= -.16187591E+03  d E =-.511439E-19
```

This is critic2's table, with the atoms in order of atomic number. Volumes are in bohr³, each of 0.14818 Å³. The last column has the valence electrons in each basin, and the columns cp, ncp and mult, which label the sites, aren't used. Nor are Pop and Lap, the sums of the whole density and its Laplacian, which the cusps spoil.

```
* Integrated atomic properties
# Integrable properties 1 to 4
# Id   cp   ncp   Name  Z   mult     Volume            Pop             Lap          electrons
  1    1    1      Li   3   --   2.55580944E+01  2.09046385E+00  2.84579990E-01  2.09062539E+00
  2    2    2      Cl   17  --   2.23679642E+02  1.82633640E+01 -8.15864214E-01  7.65171918E+00
  3    3    3      Cl   17  --   2.30479603E+02  1.79859596E+01 -1.85711890E+00  7.60120323E+00
  4    4    4      Cl   17  --   2.22810006E+02  1.76227966E+01 -1.60039900E+00  7.51625130E+00
  5    5    5      Cl   17  --   2.39439295E+02  1.75400003E+01  4.14084160E-02  7.58575719E+00
  6    6    6      Cl   17  --   1.76477948E+02  1.74053467E+01  6.63900723E-01  7.39264737E+00
  7    7    7      Cl   17  --   2.37270098E+02  1.77102202E+01  5.20122358E-01  7.55257211E+00
  8    8    8      Cl   17  --   2.03343502E+02  1.88244558E+01 -1.39986192E+00  7.61758959E+00
  9    9    9      Cl   17  --   1.93529232E+02  1.74355374E+01  7.53679662E-02  7.39730363E+00
  10   10   10     Cl   17  --   2.20597829E+02  1.76578165E+01  2.42800587E-01  7.58503402E+00
  11   11   11     Pd   46  --   1.43845671E+02  4.42949149E+01 -5.02362592E-02  1.77173103E+01
  12   12   12     Pd   46  --   1.33393655E+02  4.41263991E+01  5.99550759E-01  1.76544442E+01
  13   13   13     Sn   50  --   1.07812805E+02  4.66297705E+01 -9.83707821E-02  1.22663071E+01
  14   14   14     Sn   50  --   1.26918440E+02  4.76663979E+01  3.39412027E+00  1.23712356E+01
------------------------------------------------------------------------------------------------
  Sum                            2.48515582E+03  3.45253443E+02 -5.91926508E-12  1.30000000E+02
```

critic2 took 10.2 s, reading the grids included, with 16 threads (AMD EPYC).

The basins hold 130.000 of the cell's 130 valence electrons, and fill 368.26 of its 368.26 Å³. An atom's charge is the valence count that the calculation gives it, less the electrons N in its basin. Its radius is that of a sphere of the basin's volume.

| Site | Atoms | Fractional position | Valence | N | Charge (e) | Volume (Å³) | Radius (Å) |
| --- | --- | --- | --- | --- | --- | --- | --- |
| Li | 1 | 0.242 0.304 0.751 | 3 | 2.091 | +0.909 | 3.79 | 0.97 |
| Sn1 | 1 | 0.077 0.820 0.896 | 14 | 12.266 | +1.734 | 15.98 | 1.56 |
| Sn2 | 1 | 0.573 0.242 0.348 | 14 | 12.371 | +1.629 | 18.81 | 1.65 |
| Pd1 | 1 | 0.859 0.818 0.158 | 18 | 17.717 | +0.283 | 21.32 | 1.72 |
| Pd2 | 1 | 0.901 0.314 0.141 | 18 | 17.654 | +0.346 | 19.77 | 1.68 |
| Cl1 | 1 | 0.889 0.191 0.826 | 7 | 7.652 | -0.652 | 33.15 | 1.99 |
| Cl2 | 1 | 0.604 0.324 0.567 | 7 | 7.601 | -0.601 | 34.15 | 2.01 |
| Cl3 | 1 | 0.585 0.868 0.409 | 7 | 7.516 | -0.516 | 33.02 | 1.99 |
| Cl4 | 1 | 0.039 0.692 0.696 | 7 | 7.586 | -0.586 | 35.48 | 2.04 |
| Cl5 | 1 | 0.651 0.634 0.093 | 7 | 7.393 | -0.393 | 26.15 | 1.84 |
| Cl6 | 1 | 0.178 0.392 0.379 | 7 | 7.553 | -0.553 | 35.16 | 2.03 |
| Cl7 | 1 | 0.258 0.400 0.973 | 7 | 7.618 | -0.618 | 30.13 | 1.93 |
| Cl8 | 1 | 0.111 0.978 0.204 | 7 | 7.397 | -0.397 | 28.68 | 1.90 |
| Cl9 | 1 | 0.444 0.890 0.802 | 7 | 7.585 | -0.585 | 32.69 | 1.98 |

For an error bar the charges were found again in r²SCAN with lighter settings: 500 eV, a 2×2×2 mesh, a grid of 90×96×144 points and no rVV10.

```
* Integrated atomic properties
# Integrable properties 1 to 4
# Id   cp   ncp   Name  Z   mult     Volume            Pop             Lap          electrons
  1    1    1      Li   3   --   2.58043005E+01  2.09205578E+00 -1.49405553E-01  2.09122046E+00
  2    2    2      Cl   17  --   2.23642550E+02  1.78115835E+01 -1.52152575E+00  7.65140902E+00
  3    3    3      Cl   17  --   2.30354537E+02  1.74085158E+01 -2.01447002E+00  7.60028086E+00
  4    4    4      Cl   17  --   2.22606262E+02  1.75115461E+01 -4.13269493E-01  7.51562386E+00
  5    5    5      Cl   17  --   2.39381538E+02  1.71264294E+01  1.94619684E-01  7.58486727E+00
  6    6    6      Cl   17  --   1.76653653E+02  1.71362533E+01  1.09120277E+00  7.39509600E+00
  7    7    7      Cl   17  --   2.37345121E+02  1.72062402E+01 -4.43432493E-02  7.55246353E+00
  8    8    8      Cl   17  --   2.03443298E+02  1.73547997E+01 -2.62578598E-01  7.61915330E+00
  9    9    9      Cl   17  --   1.93710773E+02  1.76185573E+01  2.47331912E-01  7.39966934E+00
  10   10   10     Cl   17  --   2.20644951E+02  1.71760074E+01 -7.87245176E-01  7.58497013E+00
  11   11   11     Pd   46  --   1.43503238E+02  4.41371779E+01 -2.94022427E-01  1.77107268E+01
  12   12   12     Pd   46  --   1.33102046E+02  4.42577226E+01  1.65023302E+00  1.76473565E+01
  13   13   13     Sn   50  --   1.07846302E+02  4.91047682E+01 -2.55042468E-01  1.22707130E+01
  14   14   14     Sn   50  --   1.27117252E+02  4.67790835E+01  2.55851535E+00  1.23764498E+01
------------------------------------------------------------------------------------------------
  Sum                            2.48515582E+03  3.42720740E+02 -9.38848999E-12  1.30000000E+02
```

critic2 took 5.0 s, reading the grids included, with 16 threads (AMD EPYC).

Then they were found with those settings in the hybrid HSE06.

```
       N       E                     dE             d eps       ncg     rms          rms(c)
DAV:   1    -0.565696022017E+02   -0.56570E+02   -0.22560E+00  1962   0.130E+01    0.243E+00
DAV:   2    -0.566156401009E+02   -0.46038E-01   -0.30979E-01  2304   0.594E+00    0.193E+00
DAV:   3    -0.566202857465E+02   -0.46456E-02   -0.30256E-02  1978   0.138E+00    0.176E+00
DAV:   4    -0.566206779238E+02   -0.39218E-03   -0.54181E-03  1454   0.980E-01    0.130E+00
DAV:   5    -0.566205984427E+02    0.79481E-04   -0.11393E-03   902   0.594E-01    0.993E-01
DAV:   6    -0.566205190483E+02    0.79394E-04   -0.52998E-04   772   0.586E-01    0.754E-01
DAV:   7    -0.566205046195E+02    0.14429E-04   -0.62017E-04   742   0.534E-01    0.571E-01
DAV:   8    -0.566205187216E+02   -0.14102E-04   -0.48888E-04   718   0.573E-01    0.436E-01
DAV:   9    -0.566205514632E+02   -0.32742E-04   -0.49582E-04   690   0.520E-01    0.332E-01
DAV:  10    -0.566205932219E+02   -0.41759E-04   -0.45305E-04   672   0.562E-01    0.256E-01
DAV:  11    -0.566206381580E+02   -0.44936E-04   -0.44047E-04   666   0.487E-01    0.196E-01
DAV:  12    -0.566206821970E+02   -0.44039E-04   -0.39161E-04   654   0.524E-01    0.152E-01
DAV:  13    -0.566207235981E+02   -0.41401E-04   -0.36790E-04   648   0.435E-01    0.117E-01
DAV:  14    -0.566207610228E+02   -0.37425E-04   -0.32291E-04   636   0.477E-01
   1 F= -.56620761E+02 E0= -.56620761E+02  d E =-.720278E-38
```

```
* Integrated atomic properties
# Integrable properties 1 to 4
# Id   cp   ncp   Name  Z   mult     Volume            Pop             Lap          electrons
  1    1    1      Li   3   --   2.61563009E+01  2.09721428E+00 -1.65418756E-01  2.09612957E+00
  2    2    2      Cl   17  --   2.23951174E+02  1.78175804E+01 -1.47520928E+00  7.65740190E+00
  3    3    3      Cl   17  --   2.30372666E+02  1.74101945E+01 -2.13102753E+00  7.60253148E+00
  4    4    4      Cl   17  --   2.22852859E+02  1.75145513E+01 -2.56103693E-01  7.51887213E+00
  5    5    5      Cl   17  --   2.39473560E+02  1.71259351E+01  1.42361164E-01  7.58475393E+00
  6    6    6      Cl   17  --   1.76716492E+02  1.71384249E+01  1.00313521E+00  7.39698007E+00
  7    7    7      Cl   17  --   2.37794082E+02  1.72098939E+01 -5.58255237E-02  7.55662595E+00
  8    8    8      Cl   17  --   2.03869009E+02  1.73620808E+01 -1.21971303E-01  7.62609990E+00
  9    9    9      Cl   17  --   1.93850633E+02  1.76199980E+01  3.07301150E-01  7.40092267E+00
  10   10   10     Cl   17  --   2.20566706E+02  1.71764900E+01 -7.03332673E-01  7.58546359E+00
  11   11   11     Pd   46  --   1.43184298E+02  4.41457940E+01 -3.15676352E-01  1.77188592E+01
  12   12   12     Pd   46  --   1.32854951E+02  4.42570307E+01  1.59817958E+00  1.76463463E+01
  13   13   13     Sn   50  --   1.07327224E+02  4.90873514E+01 -2.45859359E-01  1.22531294E+01
  14   14   14     Sn   50  --   1.26185868E+02  4.67583904E+01  2.41944736E+00  1.23558838E+01
------------------------------------------------------------------------------------------------
  Sum                            2.48515582E+03  3.42720930E+02 -3.44613227E-12  1.30000000E+02
```

The error bar is the root of the sum of the squares of the two changes in each element's mean. It covers the settings and the choice between these two functionals, and not the choice of how to divide space.

| Element | First run (e) | Lighter settings (e) | HSE06 (e) | ± |
| --- | --- | --- | --- | --- |
| Li | +0.909 | +0.909 | +0.904 | 0.005 |
| Sn | +1.681 | +1.676 | +1.696 | 0.020 |
| Pd | +0.314 | +0.321 | +0.317 | 0.008 |
| Cl | -0.544 | -0.545 | -0.548 | 0.003 |

Hirshfeld's rule divides space otherwise. It shares the density at each point among the atoms in proportion to their free, neutral densities, and usually gives smaller charges. Here it was applied to the smooth valence density of the first run.

```
* Integrated atomic properties
# Integrable properties 1 to 4
# Id   cp   ncp   Name  Z   mult     Volume            Pop             Lap          electrons
  1    1    1      Li   3   --   1.31593863E+02  2.93104182E+00  1.98338782E+00  2.91531419E+00
  2    2    2      Cl   17  --   1.79863420E+02  1.77902094E+01 -8.95732372E-01  7.18197346E+00
  3    3    3      Cl   17  --   1.85773343E+02  1.75088132E+01 -8.65966138E-01  7.12667875E+00
  4    4    4      Cl   17  --   1.90771080E+02  1.72364612E+01 -5.90124168E-01  7.13045036E+00
  5    5    5      Cl   17  --   1.98680691E+02  1.70801497E+01 -8.30247412E-01  7.12794837E+00
  6    6    6      Cl   17  --   1.58470462E+02  1.71366767E+01 -1.82228767E-01  7.12623517E+00
  7    7    7      Cl   17  --   1.95995884E+02  1.73114836E+01 -6.94298058E-01  7.15379969E+00
  8    8    8      Cl   17  --   1.68487736E+02  1.83978361E+01 -7.62797705E-01  7.19505118E+00
  9    9    9      Cl   17  --   1.73936667E+02  1.71849815E+01 -1.44092443E-01  7.14884922E+00
  10   10   10     Cl   17  --   1.81185908E+02  1.72002067E+01 -8.33815551E-01  7.12888293E+00
  11   11   11     Pd   46  --   1.44864933E+02  4.43246527E+01 -6.75183557E-01  1.77430540E+01
  12   12   12     Pd   46  --   1.37490171E+02  4.41899835E+01 -6.47901813E-01  1.77140367E+01
  13   13   13     Sn   50  --   2.02722978E+02  4.80100128E+01  2.63251655E+00  1.36495533E+01
  14   14   14     Sn   50  --   2.35318685E+02  4.89509343E+01  2.50648362E+00  1.36581730E+01
------------------------------------------------------------------------------------------------
  Sum                            2.48515582E+03  3.45253443E+02  2.43354226E-10  1.30000000E+02
```

critic2 took 17.2 s, reading the grids included, with 16 threads (AMD EPYC).

| Element | Valence | Mean N | Hirshfeld charge (e) | Bader charge (e) |
| --- | --- | --- | --- | --- |
| Li | 3 | 2.915 | +0.085 | +0.909 |
| Sn | 14 | 13.654 | +0.346 | +1.681 |
| Pd | 18 | 17.729 | +0.271 | +0.314 |
| Cl | 7 | 7.147 | -0.147 | -0.544 |

The nominal charges are oxidation states that were assumed with the composition, and not calculated, so they need not be this structure's. Against them the mean Bader charges are Li +0.91 for +1 (91%), Sn +1.68 for +2 (84%), Pd +0.31 for +2 (16%) and Cl -0.54 for -1 (54%).

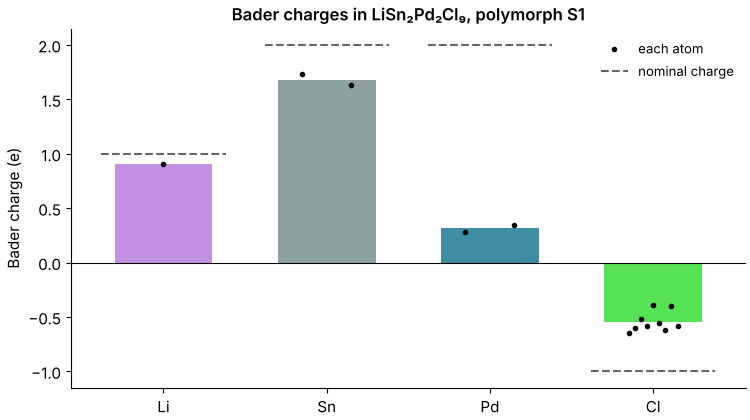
The Bader charge of each atom (dots) and each element's mean (bars), with the assumed nominal charges (dashed).

Neighbours are pairs with no third atom in the sphere that they span, and within 1.2 times either atom's nearest distance, with each distance scaled by the two covalent radii. A contact with under a fifth of the density of the densest one between the same elements is left out, as is one whose line dips twice. Along each pair's straight line the density of all electrons was interpolated, and its least value found. That lies close to the bond critical point of an unbent bond. It is low where closed shells touch, and higher where electrons are shared. Its place divides the distance into two radii.

| Pair | Distance (Å) | In the cell | Least density (e/Å³) | First radius (Å) | Second radius (Å) |
| --- | --- | --- | --- | --- | --- |
| Sn2–Pd2 | 2.495 | 1 | 0.545 | 1.22 | 1.27 |
| Sn1–Pd1 | 2.506 | 1 | 0.544 | 1.23 | 1.28 |
| Pd1–Cl5 | 2.308 | 1 | 0.602 | 1.11 | 1.20 |
| Pd2–Cl5 | 2.310 | 1 | 0.602 | 1.11 | 1.20 |
| Pd2–Cl8 | 2.318 | 1 | 0.593 | 1.11 | 1.21 |
| Pd1–Cl8 | 2.327 | 1 | 0.578 | 1.12 | 1.21 |
| Pd2–Cl7 | 2.489 | 1 | 0.404 | 1.19 | 1.29 |
| Pd1–Cl3 | 2.537 | 1 | 0.360 | 1.22 | 1.32 |
| Sn2–Cl6 | 2.342 | 1 | 0.602 | 1.10 | 1.24 |
| Sn1–Cl9 | 2.357 | 1 | 0.586 | 1.11 | 1.25 |
| Sn1–Cl4 | 2.368 | 1 | 0.576 | 1.11 | 1.26 |
| Sn2–Cl2 | 2.377 | 1 | 0.560 | 1.12 | 1.26 |
| Sn2–Cl3 | 2.422 | 1 | 0.514 | 1.14 | 1.28 |
| Sn1–Cl1 | 2.468 | 1 | 0.469 | 1.16 | 1.31 |
| Sn1–Cl7 | 2.739 | 1 | 0.278 | 1.29 | 1.45 |
| Li–Cl1 | 2.400 | 1 | 0.117 | 0.82 | 1.58 |
| Li–Cl7 | 2.405 | 1 | 0.114 | 0.79 | 1.61 |
| Li–Cl2 | 2.455 | 1 | 0.099 | 0.83 | 1.62 |
| Li–Cl4 | 2.554 | 1 | 0.079 | 0.84 | 1.71 |
| Li–Cl9 | 2.688 | 1 | 0.058 | 0.89 | 1.80 |

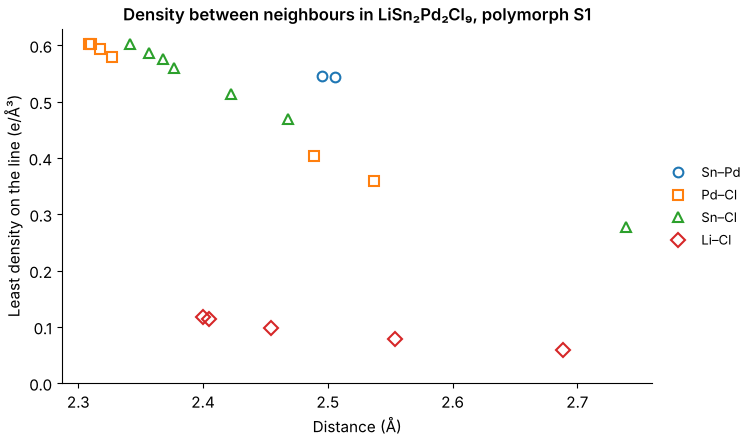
The least electron density on the straight line between each pair of neighbours, against their distance.

This is the density in e/Å³ along the densest contact of each pair of elements, against the share of the way from the first atom to the second.

| Share | Sn–Pd, 2.50 Å | Pd–Cl, 2.31 Å | Sn–Cl, 2.34 Å | Li–Cl, 2.40 Å |
| --- | --- | --- | --- | --- |
| 0.15 | 24.9 | 19.1 | 27 | 2.08 |
| 0.20 | 12.5 | 11.3 | 15.4 | 0.679 |
| 0.25 | 5.04 | 6.23 | 6.79 | 0.252 |
| 0.30 | 2.1 | 3.04 | 2.85 | 0.132 |
| 0.35 | 1.06 | 1.52 | 1.32 | 0.118 |
| 0.40 | 0.7 | 0.872 | 0.78 | 0.149 |
| 0.45 | 0.574 | 0.637 | 0.616 | 0.211 |
| 0.50 | 0.545 | 0.609 | 0.617 | 0.31 |
| 0.55 | 0.596 | 0.704 | 0.713 | 0.464 |
| 0.60 | 0.773 | 0.897 | 0.894 | 0.696 |
| 0.65 | 1.22 | 1.19 | 1.16 | 1.02 |
| 0.70 | 2.28 | 1.56 | 1.5 | 1.45 |
| 0.75 | 4.74 | 1.93 | 1.85 | 1.89 |
| 0.80 | 9.37 | 2.6 | 2.47 | 2.46 |
| 0.85 | 15.9 | 7.69 | 7.19 | 6.38 |

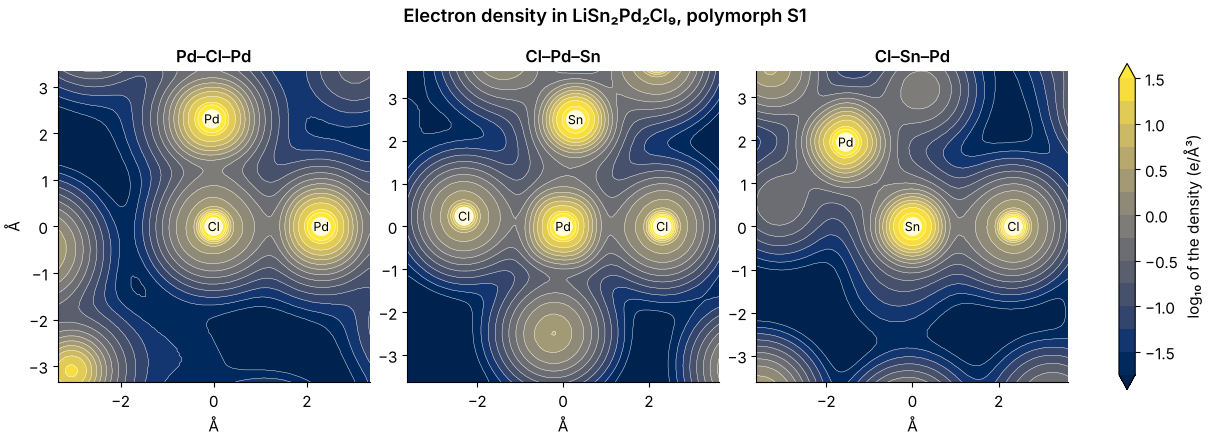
The density of all electrons in planes through Pd–Cl–Pd, Cl–Pd–Sn and Cl–Sn–Pd, with contours a quarter of a decade apart. Atoms within 0.35 Å of a plane are labelled.

The electron localisation function, ELF, is near 1 where electrons pair, 0.5 in a uniform gas, and near 0 between closed shells. It was found from the smooth valence orbitals on a grid of 40×40×60 points, so it is only qualitative near a nucleus, and means nothing inside the cores. These are its values along the same lines.

| Share | Sn–Pd | Pd–Cl | Sn–Cl | Li–Cl |
| --- | --- | --- | --- | --- |
| 0.25 | 0.15 | 0.56 | 0.08 | 0.15 |
| 0.30 | 0.30 | 0.43 | 0.18 | 0.00 |
| 0.35 | 0.40 | 0.27 | 0.26 | 0.06 |
| 0.40 | 0.44 | 0.17 | 0.29 | 0.26 |
| 0.45 | 0.46 | 0.17 | 0.34 | 0.63 |
| 0.50 | 0.44 | 0.32 | 0.48 | 0.82 |
| 0.55 | 0.35 | 0.58 | 0.67 | 0.86 |
| 0.60 | 0.27 | 0.78 | 0.78 | 0.88 |
| 0.65 | 0.29 | 0.84 | 0.81 | 0.89 |
| 0.70 | 0.39 | 0.85 | 0.80 | 0.89 |
| 0.75 | 0.51 | 0.80 | 0.75 | 0.86 |

| Pair | Mean ELF where the density is least |
| --- | --- |
| Sn–Pd | 0.46 |
| Pd–Cl | 0.22 |
| Sn–Cl | 0.35 |
| Li–Cl | 0.02 |

Its maxima above 0.6 that lie over 0.45 Å from every nucleus mark bonding pairs, lone pairs, or the closed outer shell of an anion or a cation. One this close to a heavy atom can lie inside its core. In a void with almost no density the function is unreliable. Those over 0.5 Å beyond the nearest atom's covalent radius aren't listed. This is the highest beside each site.

| Nearest site | ELF | Fractional position | Distance (Å) | Next nearest | Its distance (Å) |
| --- | --- | --- | --- | --- | --- |
| Cl5 | 0.92 | 0.525 0.650 0.150 | 0.81 | Pd1 | 2.68 |
| Cl8 | 0.92 | 0.225 0.975 0.150 | 0.74 | Pd2 | 2.57 |
| Cl3 | 0.91 | 0.475 0.850 0.400 | 0.77 | Sn2 | 2.76 |
| Cl7 | 0.91 | 0.350 0.375 0.017 | 0.79 | Pd2 | 2.83 |
| Cl2 | 0.91 | 0.725 0.250 0.567 | 0.78 | Sn2 | 2.61 |
| Cl4 | 0.91 | 0.075 0.775 0.633 | 0.77 | Sn1 | 2.64 |
| Cl9 | 0.91 | 0.500 0.875 0.867 | 0.79 | Sn1 | 2.71 |
| Cl6 | 0.90 | 0.175 0.500 0.333 | 0.77 | Sn2 | 2.62 |
| Cl1 | 0.90 | 0.800 0.200 0.783 | 0.79 | Cl2 | 2.66 |
| Pd2 | 0.71 | 0.925 0.375 0.100 | 0.53 | Cl5 | 2.06 |
| Pd1 | 0.70 | 0.925 0.850 0.133 | 0.50 | Cl8 | 1.96 |

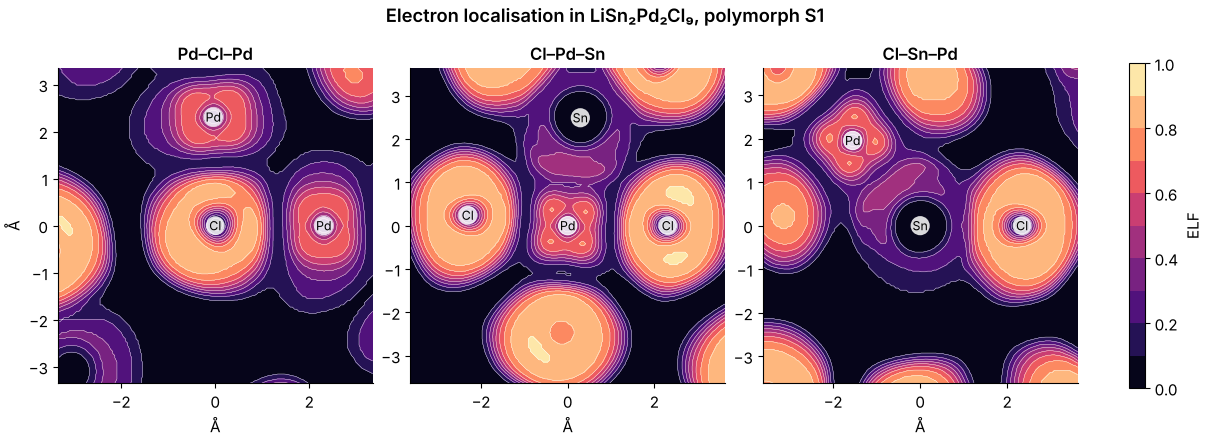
The electron localisation function of the valence electrons in planes through Pd–Cl–Pd, Cl–Pd–Sn and Cl–Sn–Pd. Atoms within 0.35 Å of a plane are labelled, and values inside their cores mean nothing. Any specks or ragged edges where the density is low are numerical noise.

VASP averages an electron's electrostatic energy in the smooth density over a small sphere round each nucleus. Between atoms of one element, a lower energy tends to bind the core electrons more tightly. It isn't a core level, which also feels exchange and correlation, and the true shape of the atom's own shells inside its sphere. So calculated core levels can split by more or less. These are VASP's values in eV, with the atoms in order of atomic number.

```
 average (electrostatic) potential at core
       1 -43.3454       2-151.3204       3-151.7802       4-152.1338       5-151.6185
       6-152.5612       7-151.7485       8-151.6113       9-152.3264      10-151.6093
      11-100.4900      12-100.6848      13 -84.7270      14 -84.8710
```

| Site | Energy at the core (eV) | Below the element's mean (eV) | Madelung potential of the Bader charges (V) | Of the nominal charges (V) |
| --- | --- | --- | --- | --- |
| Li | -43.345 | 0.00 | -8.29 | -13.00 |
| Sn1 | -84.727 | -0.07 | -11.80 | -13.23 |
| Sn2 | -84.871 | +0.07 | -10.90 | -11.74 |
| Pd1 | -100.490 | -0.10 | +0.04 | -7.65 |
| Pd2 | -100.685 | +0.10 | -0.66 | -7.76 |
| Cl1 | -151.320 | -0.54 | +6.15 | +7.61 |
| Cl2 | -151.780 | -0.08 | +4.96 | +4.96 |
| Cl3 | -152.134 | +0.28 | +4.46 | +8.98 |
| Cl4 | -151.619 | -0.24 | +4.84 | +4.32 |
| Cl5 | -152.561 | +0.70 | +4.57 | +15.19 |
| Cl6 | -151.749 | -0.11 | +4.86 | +8.24 |
| Cl7 | -151.611 | -0.25 | +6.26 | +11.42 |
| Cl8 | -152.326 | +0.47 | +4.17 | +14.70 |
| Cl9 | -151.609 | -0.25 | +5.28 | +5.51 |

The Madelung potentials are Ewald sums over point charges at the other nuclei. A higher one binds electrons more tightly, but it leaves out the atom's own charge and the shapes of its neighbours, so it need not follow small shifts. Their energy, E = ½ Σ qV, is -2.54 eV per atom with the Bader charges and -6.24 with the nominal ones.
